# The vibrations of Nb2V6SnO21

The nominal charges in Nb2V6SnO21 are Nb +5, V +5, Sn +2 and O -2. These are the harmonic vibrations of its low states, in a learned interatomic potential.

## S1, at 0.0 meV/atom

Harmonic phonons, in a supercell of 120 atoms: the mean frequency is 12.49 THz and the highest 29.71 THz.
At the few wave vectors tested for instability, no mode lies below 0.3i THz.
The zero-point energy is 77.5 meV/atom. The vibrational free energy is 56.2 meV/atom at 300 K and -128.6 at 900 K, with entropies of 1.96 and 4.80 k per atom.

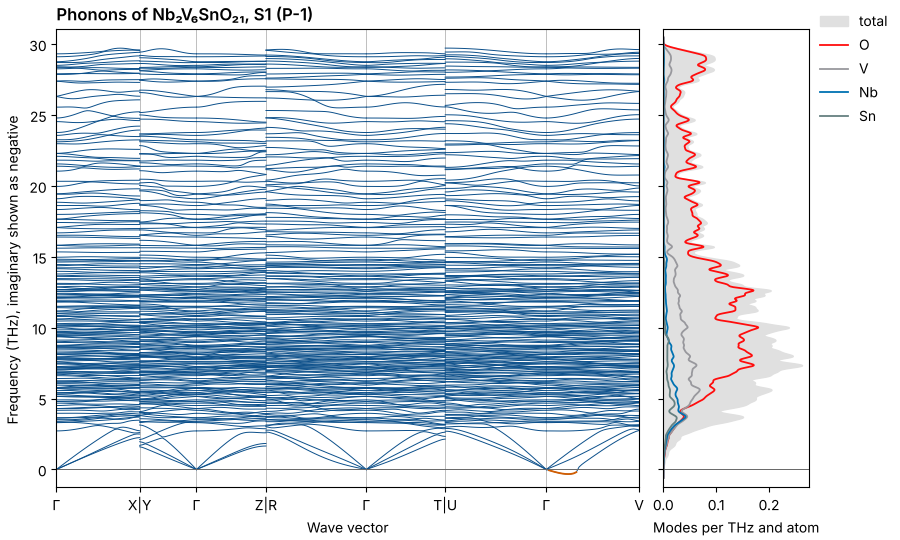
The phonon dispersion of S1, the lowest state, and its density of states by element, from finite displacements in a supercell of 960 atoms in the learned potential, with no splitting of longitudinal and transverse optical modes at Γ. A branch dips to 0.33i THz, but only where it is interpolated: at the wave vectors that the supercell holds, none is imaginary. The top tenth of the frequency range, which ends near 29.9 THz, is 83% O and 15% V by kinetic energy, and the lowest 15% of the modes are 36% O, 32% V and 20% Nb.

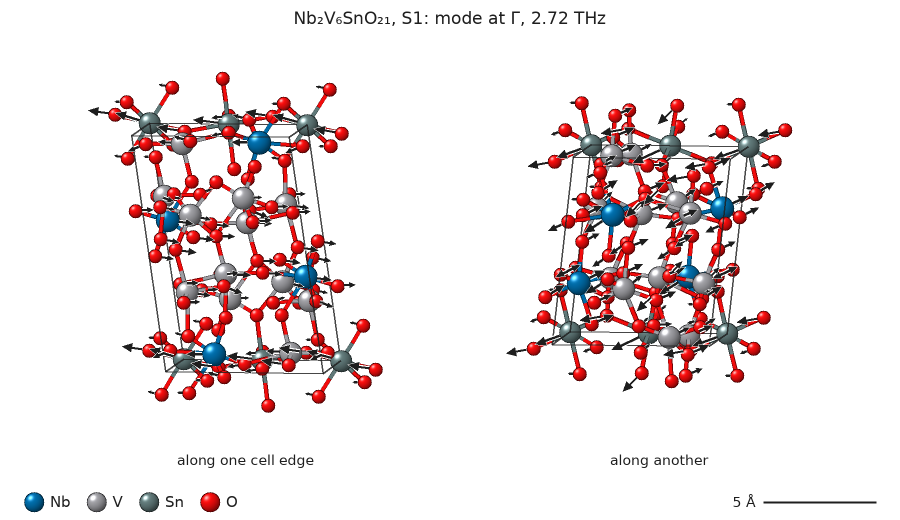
The lowest optical mode at Γ, in S1: 2.72 THz (91 cm⁻¹). By kinetic energy it is 35% Sn, 25% Nb, 21% V and 20% O. The arrows give the atoms' displacements, much enlarged and seen along two edges of the cell. Those under 15% of the largest are left out.

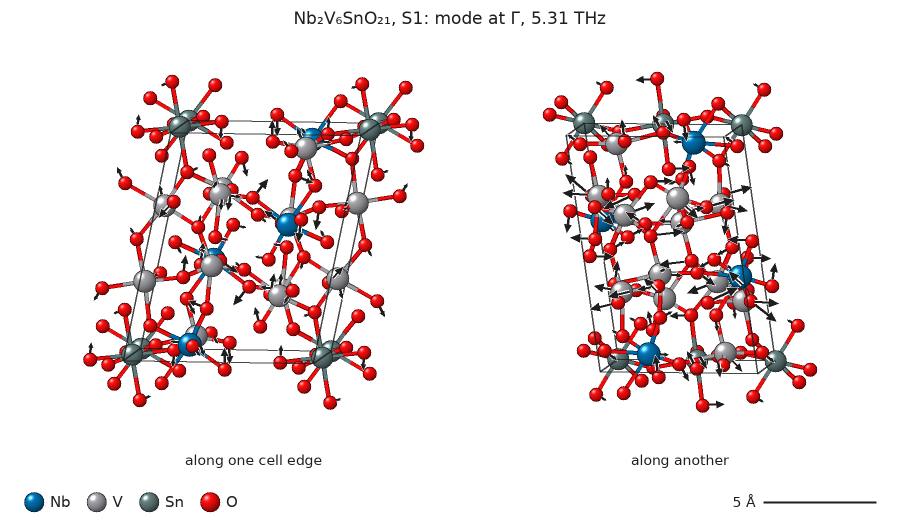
The mode at Γ in which V carries most of the motion, in S1: 5.31 THz (177 cm⁻¹). By kinetic energy it is 52% V and 40% O. The arrows give the atoms' displacements, much enlarged and seen along two edges of the cell. Those under 15% of the largest are left out.

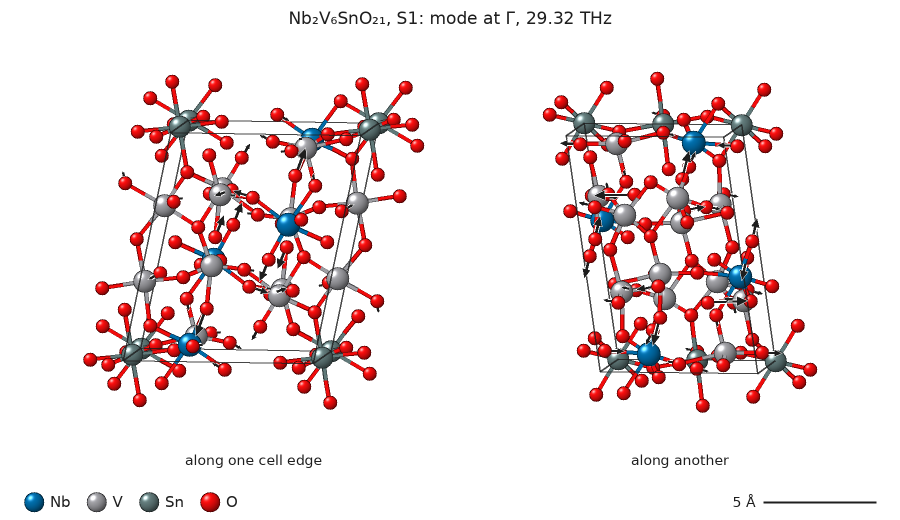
The highest mode at Γ, in S1: 29.32 THz (978 cm⁻¹). By kinetic energy it is 85% O and 14% V. The arrows give the atoms' displacements, much enlarged and seen along two edges of the cell. Those under 15% of the largest are left out.
